# The search for the structures of CsAl3HgH12

The nominal charges in CsAl3HgH12 are Cs +1, Al +3, Hg +2 and H -1. A search relaxed 38731 starts, in cells of up to 51 atoms, and found 3864 distinct states, numbered from the lowest. These energies come from a learned interatomic potential, not from DFT, and are for static structures at zero pressure. They are in meV per atom above the lowest state. A structure is given by its space group, its conventional cell in Å and degrees, and one atom of each site, with its Wyckoff position and fractional coordinates. Wave vectors and meshes refer to the primitive cell that was calculated, which isn't always the one printed. An atom's neighbours are those within 1.2 times the distance of its nearest, with each distance scaled by the two atoms' covalent radii, and any within the sum of those radii.

## The course of the search

Of the states, 12 lie within 5 meV/atom of the lowest, 82 within 10, 354 within 25, 2186 within 50 and 3618 within 100. After the first search, 3 more lineages each began from starts of their own, and then all were merged. Before the merger the first search ended at 0.0 meV/atom, and the others at +22.0, +12.1 and 0.0. No start reached the lowest state directly: it came from changing or reordering another. Within 50 meV/atom of it, starts reached 2186 states, 1561 of them only once and 170 twice. By the Chao1 estimate about 7120 more in that range were missed.

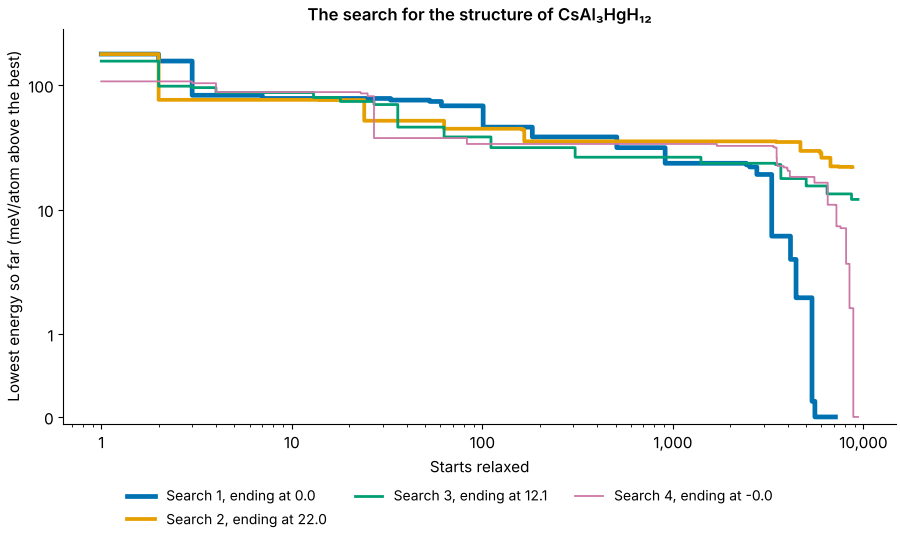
The lowest energy against the number of starts in 4 independent searches, which ended at 0.0, 22.0, 12.1 and -0.0 meV/atom above the lowest state. They were then merged, and 3,960 more starts, not shown, found nothing lower. The energy axis is linear up to 1 meV/atom and logarithmic above.

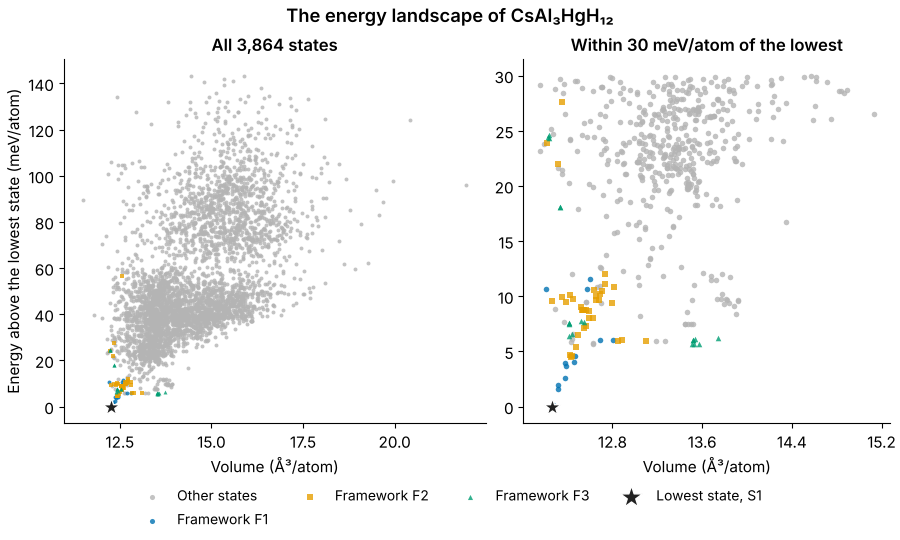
The energy and volume of the 3,864 states that the search relaxed fully, of which 543 lie within 30 meV/atom of the lowest. The lowest, S1, has space group P1 and 12.26 Å³/atom. Only the lower starts were followed to the end, so high states are under-counted. A framework's colour marks any state that loosely matches its geometry, in a cell of any size.

## The low-lying structures

S1, with 34 atoms in the cell that was calculated:
P1; a 5.783, b 7.853, c 9.288, α 81.3, β 89.9, γ 89.9
Cs 0.002 0.018 0.461
Cs 0.497 0.526 0.459
Al 0.500 0.189 0.196
Al 0.000 0.944 0.969
Al 0.000 0.319 0.084
Al 0.999 0.690 0.195
Al 0.501 0.444 0.969
Al 0.500 0.817 0.081
Hg 0.997 0.351 0.698
Hg 0.500 0.117 0.720
H 0.500 0.415 0.162
H 0.269 0.685 0.713
H 0.500 0.173 0.376
H 0.002 0.971 0.792
H 0.200 0.199 0.191
H 0.801 0.199 0.191
H 0.999 0.468 0.205
H 0.299 0.936 0.981
H 0.702 0.937 0.981
H 0.001 0.164 0.971
H 0.501 0.217 0.008
H 0.222 0.772 0.720
H 0.000 0.915 0.162
H 0.783 0.699 0.683
H 0.300 0.698 0.190
H 0.499 0.454 0.792
H 0.999 0.673 0.376
H 0.699 0.698 0.190
H 0.499 0.966 0.205
H 0.800 0.435 0.981
H 0.201 0.436 0.981
H 0.502 0.664 0.967
H 0.000 0.718 0.007
H 0.708 0.774 0.693
Cs has 10 H at 2.89–3.37 Å; Al has 6 H at 1.63–1.78 Å; H–H contacts of 0.75 Å.
Volume 12.26 Å³/atom. Energy 0.0 meV/atom.
By those neighbours, the Cs polyhedra share corners and faces with one another and form sheets; the Al polyhedra share corners and edges with one another and form sheets; no two Hg share an anion. All the bonds between cations and anions together form isolated groups and a three-dimensional network.

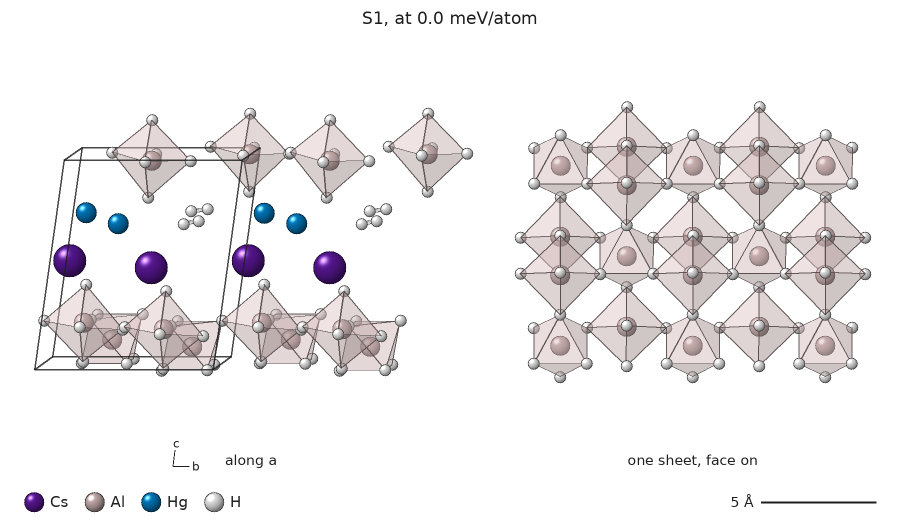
S1, at 0.0 meV/atom, seen along a (left) and as one sheet, face on (right), with its conventional cell outlined. Polyhedra are drawn round Al, and the bonds of Cs are left out.

S2, with 34 atoms in the cell that was calculated:
Pm; a 7.854, b 5.783, c 9.296, α 90.0, β 98.8, γ 90.0
Cs 1a 0.016 0.000 0.540
Cs 1b 0.527 0.500 0.543
Al 1b 0.189 0.500 0.805
Al 1a 0.944 0.000 0.032
Al 1a 0.319 0.000 0.918
Al 1a 0.690 0.000 0.807
Al 1b 0.444 0.500 0.032
Al 1b 0.817 0.500 0.920
Hg 1a 0.351 0.000 0.305
Hg 1b 0.118 0.500 0.283
H 1b 0.415 0.500 0.839
H 2c 0.686 0.266 0.290
H 1b 0.173 0.500 0.626
H 1a 0.971 0.000 0.210
H 2c 0.199 0.200 0.810
H 1a 0.468 0.000 0.797
H 2c 0.937 0.299 0.020
H 1a 0.165 0.000 0.030
H 1b 0.218 0.500 0.993
H 2c 0.776 0.231 0.282
H 1a 0.915 0.000 0.839
H 2c 0.698 0.300 0.812
H 1b 0.456 0.500 0.209
H 1a 0.673 0.000 0.626
H 1b 0.966 0.500 0.797
H 2c 0.436 0.799 0.021
H 1b 0.664 0.500 0.034
H 1a 0.719 0.000 0.995
Cs has 9 H at 2.89–3.20 Å; Al has 6 H at 1.63–1.77 Å; H–H contacts of 0.75 Å.
Volume 12.27 Å³/atom. Energy +0.2 meV/atom.
By those neighbours, the Cs polyhedra share corners with one another and form sheets; the Al polyhedra share corners and edges with one another and form sheets; no two Hg share an anion. All the bonds between cations and anions together form isolated groups and a three-dimensional network.

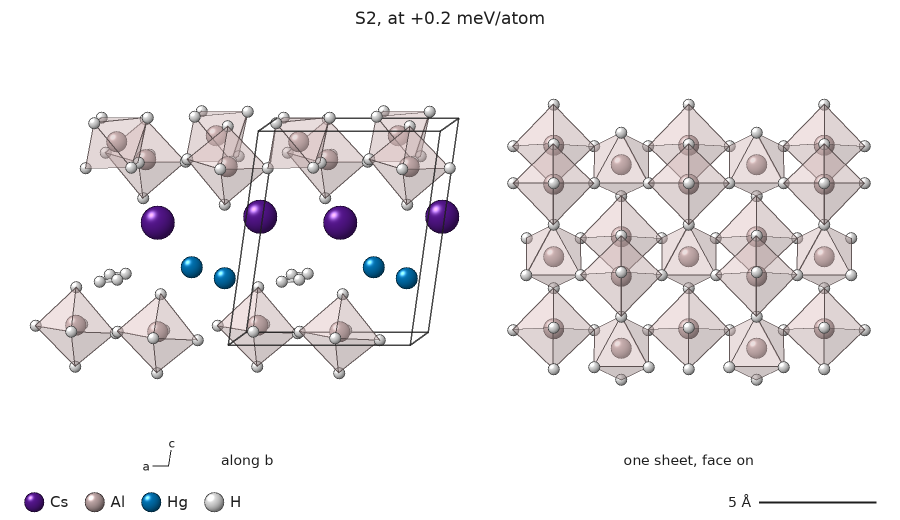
S2, at +0.2 meV/atom, seen along b (left) and as one sheet, face on (right), with its conventional cell outlined. Polyhedra are drawn round Al, and the bonds of Cs are left out.

S3, with 34 atoms in the cell that was calculated:
P1; a 5.797, b 7.825, c 10.098, α 106.7, β 106.6, γ 90.0
Cs 0.666 0.433 0.912
Cs 0.799 0.077 0.176
Al 0.040 0.445 0.659
Al 0.483 0.513 0.544
Al 0.429 0.075 0.436
Al 0.542 0.945 0.662
Al 0.986 0.009 0.551
Al 0.928 0.574 0.433
Hg 0.281 0.354 0.141
Hg 0.168 0.908 0.914
H 0.129 0.519 0.837
H 0.494 0.742 0.151
H 0.134 0.072 0.446
H 0.595 0.699 0.191
H 0.022 0.650 0.622
H 0.945 0.367 0.469
H 0.737 0.451 0.650
H 0.043 0.225 0.665
H 0.335 0.450 0.650
H 0.733 0.071 0.445
H 0.838 0.485 0.254
H 0.341 0.010 0.259
H 0.631 0.034 0.840
H 0.017 0.699 0.189
H 0.633 0.573 0.441
H 0.230 0.572 0.441
H 0.524 0.153 0.626
H 0.447 0.871 0.472
H 0.239 0.947 0.652
H 0.544 0.726 0.667
H 0.835 0.947 0.652
H 0.428 0.297 0.434
H 0.077 0.742 0.149
H 0.926 0.793 0.429
Cs has 11 H at 2.83–3.27 Å; Al has 6 H at 1.64–1.77 Å; H–H contacts of 0.75 Å.
Volume 12.32 Å³/atom. Energy +1.6 meV/atom.
By those neighbours, the Cs polyhedra share corners, edges and faces with one another and form sheets; the Al polyhedra share corners and edges with one another and form sheets; no two Hg share an anion. All the bonds between cations and anions together form isolated groups and a three-dimensional network.

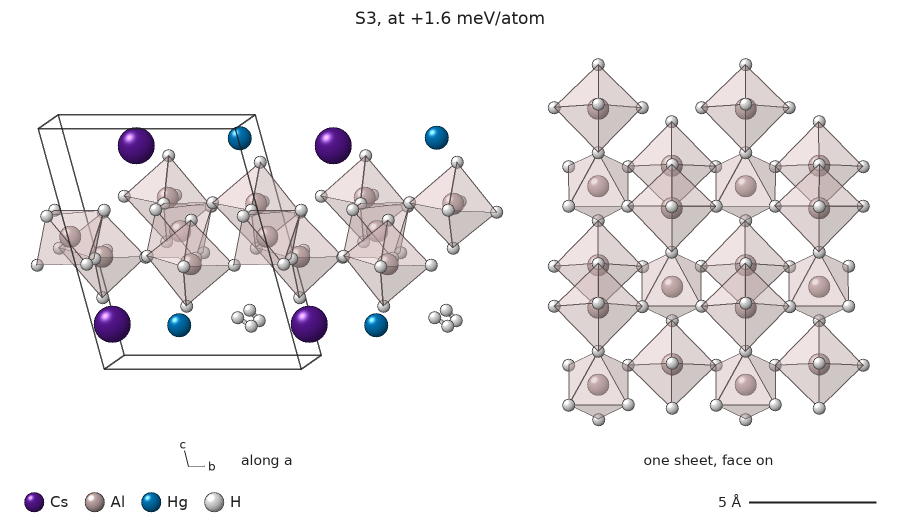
S3, at +1.6 meV/atom, seen along a (left) and as one sheet, face on (right), with its conventional cell outlined. Polyhedra are drawn round Al, and the bonds of Cs are left out.

S4, with 34 atoms in the cell that was calculated:
P1; a 5.795, b 7.830, c 9.282, α 96.1, β 90.0, γ 90.0
Cs 0.239 0.926 0.713
Cs 0.240 0.441 0.451
Al 0.240 0.802 0.202
Al 0.740 0.059 0.974
Al 0.740 0.680 0.086
Al 0.740 0.302 0.196
Al 0.240 0.562 0.972
Al 0.240 0.180 0.085
Hg 0.740 0.632 0.683
Hg 0.739 0.965 0.451
H 0.240 0.577 0.162
H 0.450 0.312 0.729
H 0.240 0.802 0.380
H 0.740 0.036 0.797
H 0.538 0.793 0.191
H 0.942 0.793 0.191
H 0.740 0.523 0.202
H 0.440 0.066 0.982
H 0.040 0.066 0.982
H 0.740 0.838 0.973
H 0.240 0.786 0.010
H 0.530 0.250 0.688
H 0.740 0.078 0.163
H 0.029 0.312 0.729
H 0.440 0.294 0.188
H 0.240 0.561 0.793
H 0.740 0.317 0.374
H 0.040 0.294 0.188
H 0.240 0.025 0.206
H 0.941 0.568 0.981
H 0.538 0.568 0.981
H 0.240 0.338 0.966
H 0.740 0.282 0.007
H 0.949 0.250 0.687
Cs has 11 H at 2.84–3.26 Å; Al has 6 H at 1.63–1.77 Å; H–H contacts of 0.75 Å.
Volume 12.32 Å³/atom. Energy +2.0 meV/atom.
By those neighbours, the Cs polyhedra share corners, edges and faces with one another and form sheets; the Al polyhedra share corners and edges with one another and form sheets; no two Hg share an anion. All the bonds between cations and anions together form isolated groups and a three-dimensional network.

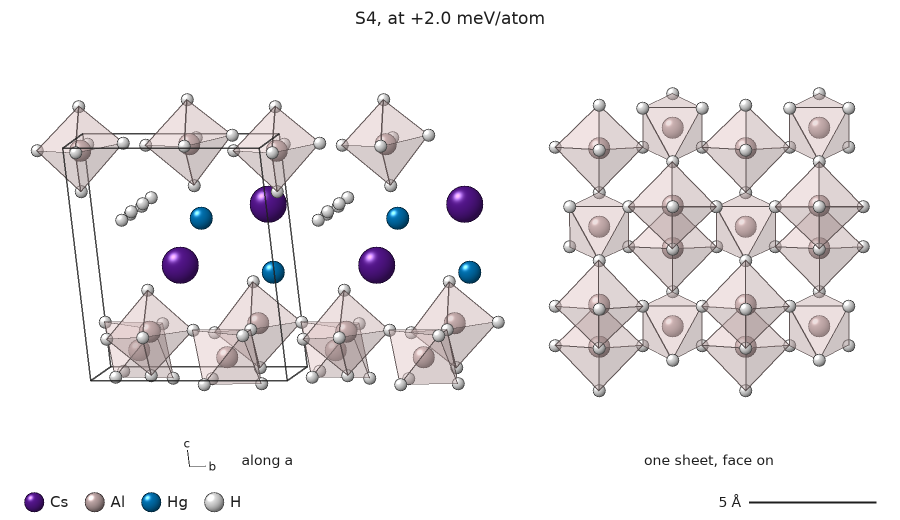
S4, at +2.0 meV/atom, seen along a (left) and as one sheet, face on (right), with its conventional cell outlined. Polyhedra are drawn round Al, and the bonds of Cs are left out.

S5, with 34 atoms in the cell that was calculated:
P1; a 5.785, b 7.901, c 9.932, α 75.9, β 73.3, γ 89.7
Cs 0.189 0.781 0.184
Cs 0.702 0.262 0.197
Al 0.952 0.464 0.682
Al 0.509 0.391 0.568
Al 0.564 0.816 0.456
Al 0.456 0.961 0.681
Al 0.011 0.890 0.567
Al 0.066 0.319 0.454
Hg 0.326 0.236 0.953
Hg 0.836 0.019 0.920
H 0.864 0.393 0.859
H 0.079 0.577 0.934
H 0.865 0.827 0.458
H 0.149 0.663 0.915
H 0.976 0.257 0.642
H 0.045 0.527 0.489
H 0.257 0.461 0.669
H 0.949 0.683 0.681
H 0.659 0.456 0.671
H 0.075 0.101 0.446
H 0.262 0.821 0.461
H 0.153 0.390 0.275
H 0.375 0.898 0.857
H 0.719 0.654 0.101
H 0.364 0.328 0.458
H 0.763 0.324 0.461
H 0.477 0.755 0.643
H 0.545 0.025 0.488
H 0.761 0.964 0.665
H 0.451 0.182 0.679
H 0.162 0.956 0.670
H 0.572 0.599 0.447
H 0.679 0.643 0.182
H 0.650 0.884 0.278
Cs has 10 or 13 H at 2.89–3.48 Å; Al has 6 H at 1.63–1.78 Å; H–H contacts of 0.75 Å.
Volume 12.37 Å³/atom. Energy +2.6 meV/atom.
By those neighbours, the Cs polyhedra share corners and faces with one another and form sheets; the Al polyhedra share corners and edges with one another and form sheets; no two Hg share an anion. All the bonds between cations and anions together form isolated groups and a three-dimensional network.

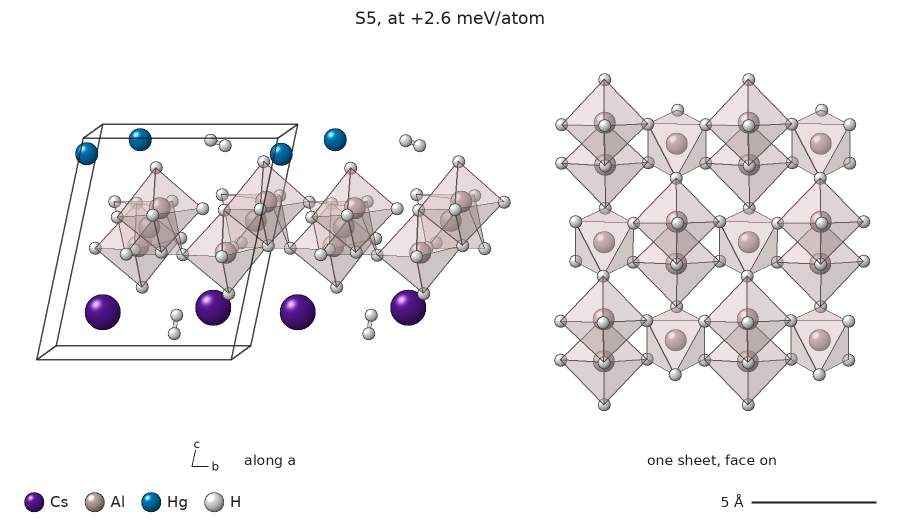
S5, at +2.6 meV/atom, seen along a (left) and as one sheet, face on (right), with its conventional cell outlined. Polyhedra are drawn round Al, and the bonds of Cs are left out.

S6, with 34 atoms in the cell that was calculated:
Cm; a 19.045, b 5.793, c 7.803, α 90.0, β 102.0, γ 90.0
Cs 2a 0.946 0.000 0.627
Cs 2a 0.572 0.500 0.162
Al 2a 0.706 0.500 0.832
Al 2a 0.822 0.000 0.172
Al 2a 0.761 0.000 0.752
Al 2a 0.709 0.000 0.328
Al 2a 0.818 0.500 0.677
Al 2a 0.767 0.500 0.255
Hg 2a 0.575 0.000 0.870
Hg 2a 0.947 0.500 0.136
H 2a 0.724 0.500 0.620
H 4b 0.568 0.202 0.473
H 2a 0.618 0.500 0.787
H 2a 0.910 0.000 0.239
H 4b 0.711 0.202 0.828
H 2a 0.705 0.000 0.548
H 4b 0.817 0.298 0.179
H 2a 0.823 0.000 0.952
H 2a 0.800 0.500 0.886
H 2a 0.906 0.500 0.731
H 2a 0.728 0.000 0.120
H 4b 0.713 0.301 0.324
H 4b 0.586 0.282 0.543
H 2a 0.621 0.000 0.259
H 2a 0.708 0.500 0.054
H 4b 0.814 0.799 0.678
H 2a 0.823 0.500 0.457
H 2a 0.803 0.000 0.386
Cs has 11 H at 2.87–3.32 Å; Al has 6 H at 1.64–1.77 Å; H–H contacts of 0.75 Å.
Volume 12.38 Å³/atom. Energy +3.7 meV/atom.
By those neighbours, the Cs polyhedra share corners and faces with one another and form sheets; the Al polyhedra share corners and edges with one another and form sheets; no two Hg share an anion. All the bonds between cations and anions together form isolated groups and a three-dimensional network.

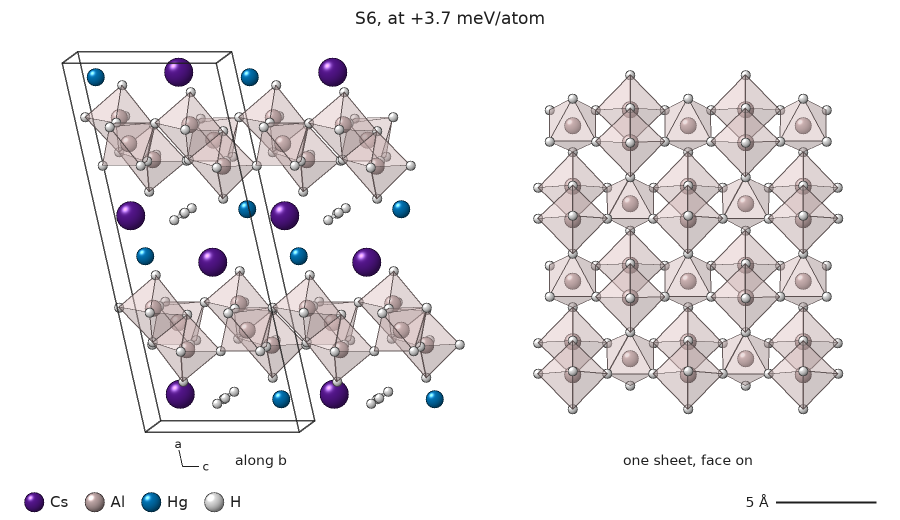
S6, at +3.7 meV/atom, seen along b (left) and as one sheet, face on (right), with its conventional cell outlined. Polyhedra are drawn round Al, and the bonds of Cs are left out.

S7, with 34 atoms in the cell that was calculated:
Pm; a 7.810, b 5.792, c 9.504, α 90.0, β 101.7, γ 90.0
Cs 1b 0.879 0.500 0.742
Cs 1b 0.294 0.500 0.496
Al 1a 0.327 0.000 0.220
Al 1b 0.561 0.500 0.999
Al 1b 0.196 0.500 0.106
Al 1b 0.830 0.500 0.225
Al 1a 0.059 0.000 0.997
Al 1a 0.695 0.000 0.114
Hg 1a 0.402 0.000 0.749
Hg 1a 0.001 0.000 0.488
H 1a 0.098 0.000 0.183
H 2c 0.662 0.282 0.462
H 1b 0.876 0.500 0.403
H 1b 0.537 0.500 0.822
H 2c 0.319 0.699 0.213
H 1b 0.052 0.500 0.222
H 2c 0.569 0.797 0.010
H 1b 0.338 0.500 0.990
H 1a 0.288 0.000 0.033
H 2c 0.607 0.203 0.496
H 1b 0.602 0.500 0.189
H 1a 0.345 0.000 0.395
H 1a 0.023 0.000 0.821
H 2c 0.821 0.201 0.216
H 1a 0.548 0.000 0.228
H 2c 0.068 0.300 0.004
H 1a 0.836 0.000 0.995
H 1b 0.790 0.500 0.036
Cs has 11 H at 2.87–3.30 Å; Al has 6 H at 1.64–1.77 Å; H–H contacts of 0.75 Å.
Volume 12.38 Å³/atom. Energy +4.0 meV/atom.
By those neighbours, the Cs polyhedra share corners and faces with one another and form sheets; the Al polyhedra share corners and edges with one another and form sheets; no two Hg share an anion. All the bonds between cations and anions together form isolated groups and a three-dimensional network.

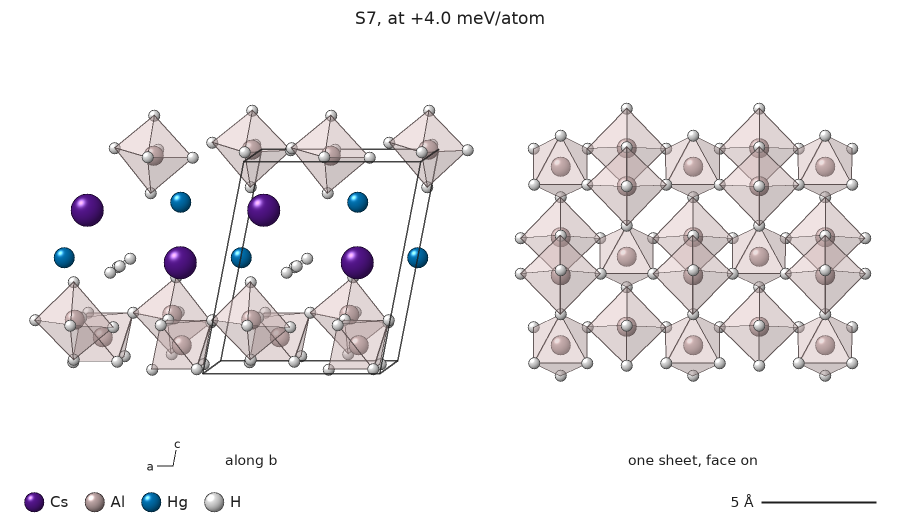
S7, at +4.0 meV/atom, seen along b (left) and as one sheet, face on (right), with its conventional cell outlined. Polyhedra are drawn round Al, and the bonds of Cs are left out.

S8, with 34 atoms in the cell that was calculated:
Pm; a 7.796, b 5.801, c 9.567, α 90.0, β 101.8, γ 90.0
Cs 1a 0.327 0.000 0.728
Cs 1b 0.482 0.500 0.447
Al 1b 0.783 0.500 0.192
Al 1a 0.012 0.000 0.977
Al 1a 0.649 0.000 0.087
Al 1a 0.279 0.000 0.202
Al 1b 0.510 0.500 0.974
Al 1b 0.144 0.500 0.086
Hg 1b 0.049 0.500 0.569
Hg 1a 0.890 0.000 0.462
H 1b 0.553 0.500 0.160
H 2c 0.746 0.786 0.709
H 1b 0.801 0.500 0.366
H 1b 0.472 0.500 0.798
H 2c 0.774 0.202 0.186
H 1a 0.505 0.000 0.204
H 2c 0.020 0.298 0.988
H 1a 0.789 0.000 0.970
H 1b 0.739 0.500 0.007
H 2c 0.686 0.708 0.738
H 1a 0.052 0.000 0.166
H 2c 0.273 0.300 0.193
H 1a 0.996 0.000 0.805
H 1a 0.318 0.000 0.381
H 1b 0.006 0.500 0.206
H 2c 0.520 0.799 0.984
H 1b 0.289 0.500 0.972
H 1a 0.243 0.000 0.016
Cs has 8 or 9 H at 2.75–3.31 Å (uncounted ones from 3.34); Al has 6 H at 1.63–1.77 Å; Hg has 0 or 1 H at 2.44 Å; H–H contacts of 0.75 Å.
Volume 12.46 Å³/atom. Energy +4.0 meV/atom.
By those neighbours, the Cs polyhedra share corners and edges with one another and form chains; the Al polyhedra share corners and edges with one another and form sheets; no two Hg share an anion. All the bonds between cations and anions together form isolated groups and a three-dimensional network.

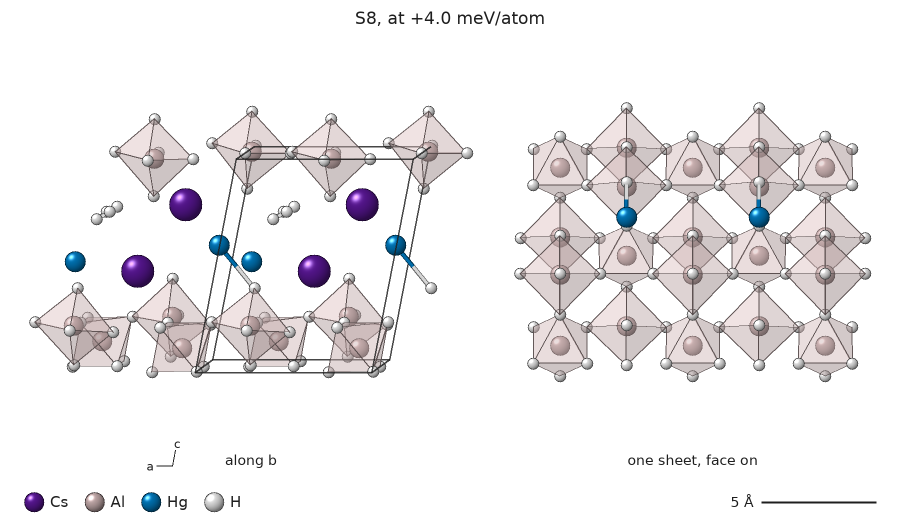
S8, at +4.0 meV/atom, seen along b (left) and as one sheet, face on (right), with its conventional cell outlined. Polyhedra are drawn round Al, and the bonds of Cs are left out.

S9, with 34 atoms in the cell that was calculated:
P1; a 5.776, b 7.828, c 9.800, α 86.3, β 72.9, γ 89.9
Cs 0.418 0.093 0.820
Cs 0.924 0.583 0.819
Al 0.672 0.539 0.318
Al 0.116 0.634 0.429
Al 0.060 0.229 0.542
Al 0.172 0.039 0.318
Al 0.617 0.137 0.426
Al 0.560 0.730 0.543
Hg 0.304 0.697 0.056
Hg 0.796 0.929 0.069
H 0.760 0.574 0.144
H 0.074 0.274 0.075
H 0.363 0.223 0.537
H 0.024 0.362 0.071
H 0.652 0.755 0.357
H 0.577 0.515 0.508
H 0.966 0.543 0.328
H 0.671 0.319 0.316
H 0.368 0.544 0.328
H 0.560 0.953 0.543
H 0.761 0.224 0.537
H 0.471 0.708 0.720
H 0.257 0.055 0.143
H 0.528 0.357 0.048
H 0.863 0.722 0.539
H 0.261 0.722 0.538
H 0.153 0.254 0.356
H 0.077 0.015 0.508
H 0.466 0.042 0.327
H 0.170 0.818 0.321
H 0.868 0.043 0.327
H 0.059 0.451 0.544
H 0.605 0.279 0.040
H 0.971 0.210 0.721
Cs has 10 H at 2.85–3.32 Å; Al has 6 H at 1.63–1.78 Å; H–H contacts of 0.75 Å.
Volume 12.43 Å³/atom. Energy +4.5 meV/atom.
By those neighbours, the Cs polyhedra share corners and faces with one another and form sheets; the Al polyhedra share corners and edges with one another and form sheets; no two Hg share an anion. All the bonds between cations and anions together form isolated groups and a three-dimensional network.

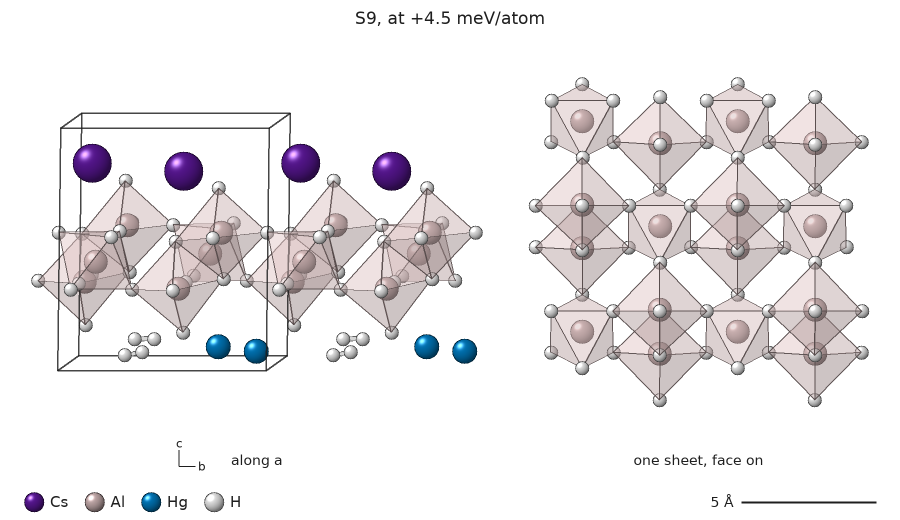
S9, at +4.5 meV/atom, seen along a (left) and as one sheet, face on (right), with its conventional cell outlined. Polyhedra are drawn round Al, and the bonds of Cs are left out.

S10, with 34 atoms in the cell that was calculated:
P1; a 5.795, b 7.793, c 10.006, α 78.9, β 73.2, γ 90.0
Cs 0.484 0.039 0.724
Cs 0.125 0.337 0.442
Al 0.254 0.762 0.186
Al 0.860 0.099 0.974
Al 0.808 0.677 0.077
Al 0.749 0.255 0.196
Al 0.364 0.598 0.966
Al 0.305 0.179 0.084
Hg 0.066 0.845 0.560
Hg 0.619 0.736 0.454
H 0.271 0.549 0.153
H 0.771 0.391 0.731
H 0.167 0.696 0.360
H 0.947 0.154 0.798
H 0.556 0.755 0.179
H 0.958 0.755 0.179
H 0.747 0.477 0.198
H 0.556 0.102 0.983
H 0.155 0.103 0.983
H 0.865 0.881 0.964
H 0.345 0.812 0.002
H 0.707 0.465 0.701
H 0.766 0.044 0.161
H 0.278 0.468 0.702
H 0.453 0.253 0.188
H 0.449 0.665 0.794
H 0.660 0.202 0.374
H 0.052 0.253 0.188
H 0.247 0.979 0.200
H 0.059 0.601 0.977
H 0.657 0.602 0.977
H 0.363 0.376 0.967
H 0.841 0.308 0.010
H 0.185 0.393 0.732
Cs has 8 or 9 H at 2.75–3.34 Å (uncounted ones from 3.30); Al has 6 H at 1.62–1.77 Å; Hg has 0 or 1 H at 2.43 Å; H–H contacts of 0.75 Å.
Volume 12.46 Å³/atom. Energy +4.6 meV/atom.
By those neighbours, the Cs polyhedra share corners and edges with one another and form chains; the Al polyhedra share corners and edges with one another and form sheets; no two Hg share an anion. All the bonds between cations and anions together form isolated groups and a three-dimensional network.

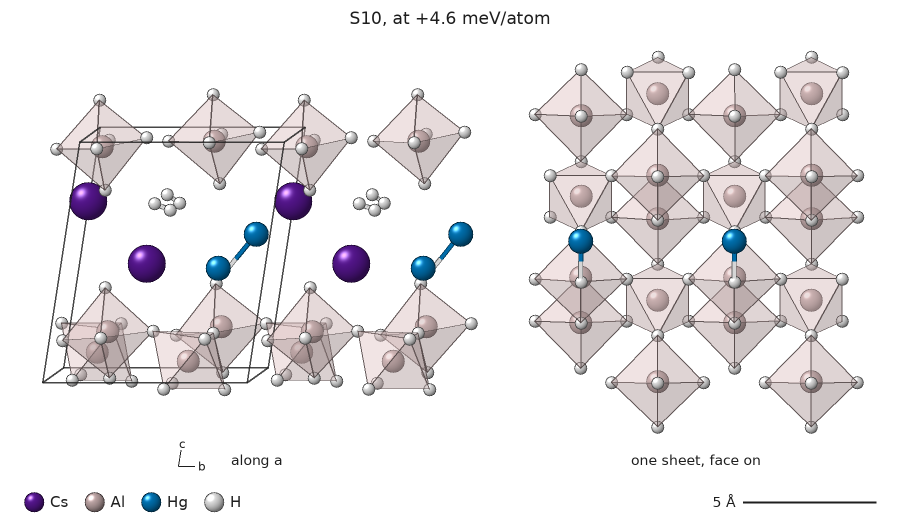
S10, at +4.6 meV/atom, seen along a (left) and as one sheet, face on (right), with its conventional cell outlined. Polyhedra are drawn round Al, and the bonds of Cs are left out.

S11, with 34 atoms in the cell that was calculated:
P1; a 5.777, b 7.829, c 9.803, α 93.7, β 107.1, γ 90.0
Cs 0.055 0.620 0.538
Cs 0.556 0.134 0.537
Al 0.694 0.769 0.815
Al 0.306 0.078 0.039
Al 0.251 0.673 0.929
Al 0.195 0.268 0.816
Al 0.806 0.578 0.039
Al 0.752 0.175 0.931
Hg 0.437 0.736 0.302
Hg 0.931 0.967 0.290
H 0.711 0.554 0.850
H 0.697 0.402 0.288
H 0.606 0.746 0.638
H 0.393 0.095 0.214
H 0.395 0.760 0.819
H 0.998 0.760 0.819
H 0.194 0.489 0.814
H 0.600 0.081 0.030
H 0.003 0.081 0.031
H 0.304 0.857 0.037
H 0.787 0.794 0.001
H 0.653 0.312 0.284
H 0.211 0.053 0.849
H 0.165 0.402 0.288
H 0.498 0.262 0.821
H 0.893 0.611 0.214
H 0.106 0.248 0.637
H 0.896 0.262 0.821
H 0.695 0.991 0.814
H 0.100 0.582 0.030
H 0.502 0.582 0.030
H 0.807 0.357 0.041
H 0.288 0.292 0.002
H 0.194 0.309 0.287
Cs has 9 H at 2.85–3.24 Å; Al has 6 H at 1.63–1.78 Å; H–H contacts of 0.75 Å.
Volume 12.44 Å³/atom. Energy +4.6 meV/atom.
By those neighbours, the Cs polyhedra share corners with one another and form sheets; the Al polyhedra share corners and edges with one another and form sheets; no two Hg share an anion. All the bonds between cations and anions together form isolated groups and a three-dimensional network.

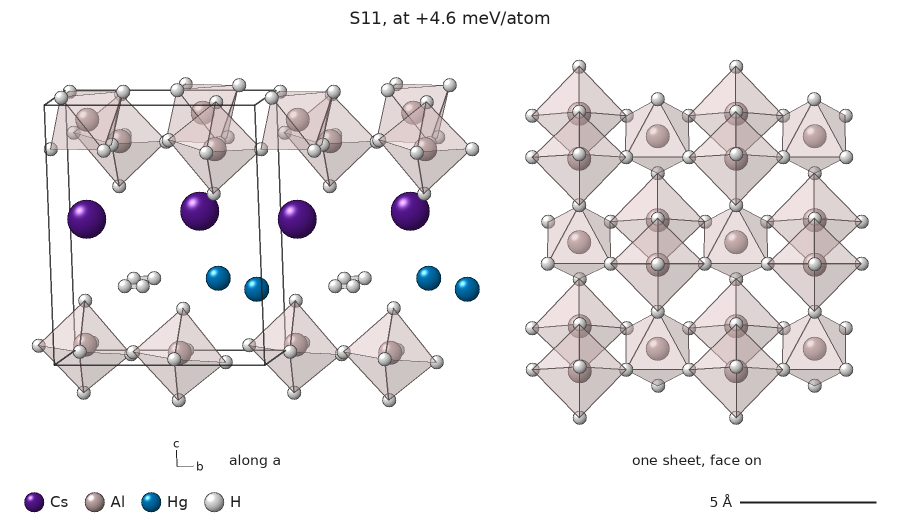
S11, at +4.6 meV/atom, seen along a (left) and as one sheet, face on (right), with its conventional cell outlined. Polyhedra are drawn round Al, and the bonds of Cs are left out.

S12, with 34 atoms in the cell that was calculated:
P1; a 5.778, b 7.828, c 9.793, α 93.8, β 107.1, γ 90.0
Cs 0.764 0.099 0.187
Cs 0.264 0.586 0.187
Al 0.015 0.544 0.689
Al 0.460 0.639 0.578
Al 0.403 0.234 0.465
Al 0.515 0.044 0.690
Al 0.961 0.141 0.581
Al 0.903 0.735 0.464
Hg 0.647 0.702 0.950
Hg 0.140 0.933 0.938
H 0.102 0.581 0.863
H 0.920 0.277 0.954
H 0.105 0.228 0.471
H 0.882 0.369 0.949
H 0.995 0.760 0.649
H 0.920 0.519 0.499
H 0.711 0.548 0.679
H 0.017 0.324 0.692
H 0.309 0.548 0.679
H 0.902 0.957 0.463
H 0.707 0.228 0.471
H 0.814 0.712 0.286
H 0.603 0.058 0.864
H 0.412 0.370 0.949
H 0.603 0.726 0.468
H 0.206 0.726 0.468
H 0.497 0.258 0.652
H 0.420 0.019 0.499
H 0.211 0.047 0.680
H 0.513 0.822 0.686
H 0.810 0.047 0.680
H 0.402 0.455 0.463
H 0.380 0.278 0.952
H 0.314 0.213 0.287
Cs has 11 H at 2.85–3.46 Å; Al has 6 H at 1.63–1.78 Å; H–H contacts of 0.75 Å.
Volume 12.42 Å³/atom. Energy +4.6 meV/atom.
By those neighbours, the Cs polyhedra share corners and faces with one another and form sheets; the Al polyhedra share corners and edges with one another and form sheets; no two Hg share an anion. All the bonds between cations and anions together form isolated groups and a three-dimensional network.

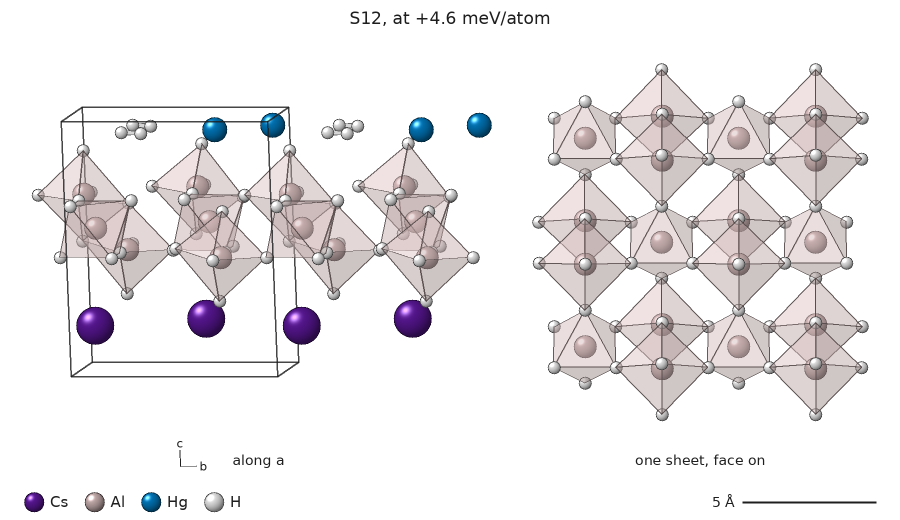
S12, at +4.6 meV/atom, seen along a (left) and as one sheet, face on (right), with its conventional cell outlined. Polyhedra are drawn round Al, and the bonds of Cs are left out.

S13, with 34 atoms in the cell that was calculated:
Cm; a 18.826, b 5.789, c 7.792, α 90.0, β 92.4, γ 90.0
Cs 2a 0.065 0.500 0.311
Cs 2a 0.440 0.000 0.830
Al 2a 0.312 0.000 0.223
Al 2a 0.195 0.500 0.928
Al 2a 0.258 0.500 0.325
Al 2a 0.306 0.500 0.730
Al 2a 0.200 0.000 0.421
Al 2a 0.247 0.000 0.824
Hg 2a 0.059 0.000 0.021
Hg 2a 0.444 0.500 0.377
H 2a 0.294 0.000 0.442
H 4b 0.062 0.797 0.628
H 2a 0.400 0.000 0.229
H 2a 0.106 0.500 0.925
H 4b 0.308 0.701 0.231
H 2a 0.310 0.500 0.509
H 4b 0.197 0.799 0.920
H 2a 0.198 0.500 0.151
H 2a 0.220 0.000 0.206
H 4b 0.080 0.715 0.690
H 2a 0.287 0.500 0.945
H 4b 0.301 0.800 0.732
H 2a 0.113 0.000 0.386
H 2a 0.393 0.500 0.760
H 2a 0.307 0.000 0.999
H 4b 0.204 0.300 0.417
H 2a 0.194 0.000 0.641
H 2a 0.211 0.500 0.710
Cs has 11 H at 2.84–3.32 Å; Al has 6 H at 1.65–1.78 Å; H–H contacts of 0.75 Å.
Volume 12.48 Å³/atom. Energy +5.4 meV/atom.
By those neighbours, the Cs polyhedra share corners, edges and faces with one another and form sheets; the Al polyhedra share corners and edges with one another and form sheets; no two Hg share an anion. All the bonds between cations and anions together form isolated groups and a three-dimensional network.

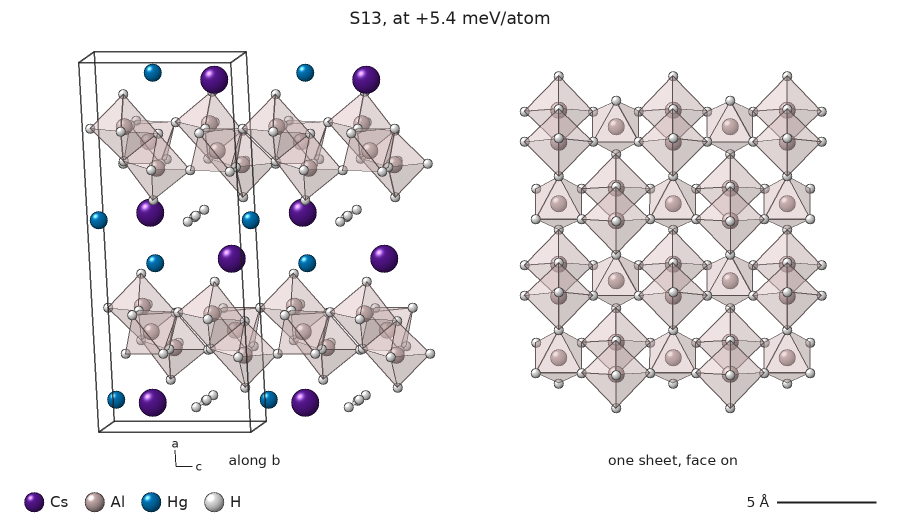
S13, at +5.4 meV/atom, seen along b (left) and as one sheet, face on (right), with its conventional cell outlined. Polyhedra are drawn round Al, and the bonds of Cs are left out.

S14, with 34 atoms in the cell that was calculated:
P1; a 5.771, b 7.694, c 10.993, α 109.7, β 90.1, γ 90.0
Cs 0.754 0.970 0.590
Cs 0.256 0.225 0.242
Al 0.255 0.197 0.815
Al 0.755 0.998 0.018
Al 0.755 0.351 0.919
Al 0.755 0.688 0.813
Al 0.256 0.507 0.019
Al 0.255 0.844 0.913
Hg 0.756 0.595 0.268
Hg 0.254 0.602 0.564
H 0.255 0.432 0.850
H 0.255 0.867 0.350
H 0.255 0.131 0.655
H 0.756 0.064 0.177
H 0.554 0.201 0.825
H 0.955 0.202 0.825
H 0.754 0.463 0.808
H 0.456 0.993 0.007
H 0.256 0.559 0.176
H 0.756 0.227 0.024
H 0.055 0.993 0.008
H 0.255 0.948 0.412
H 0.755 0.929 0.848
H 0.755 0.329 0.483
H 0.754 0.636 0.656
H 0.255 0.266 0.985
H 0.054 0.698 0.823
H 0.456 0.699 0.823
H 0.254 0.968 0.809
H 0.956 0.496 0.010
H 0.555 0.496 0.010
H 0.256 0.732 0.025
H 0.755 0.762 0.983
H 0.755 0.249 0.421
Cs has 8 H at 2.84–3.35 Å; Al has 6 H at 1.64–1.76 Å; H–H contacts of 0.75 Å.
Volume 13.51 Å³/atom. Energy +5.7 meV/atom.
By those neighbours, the Cs polyhedra share corners with one another and form chains; the Al polyhedra share corners and edges with one another and form sheets; no two Hg share an anion. All the bonds between cations and anions together form isolated groups and sheets.

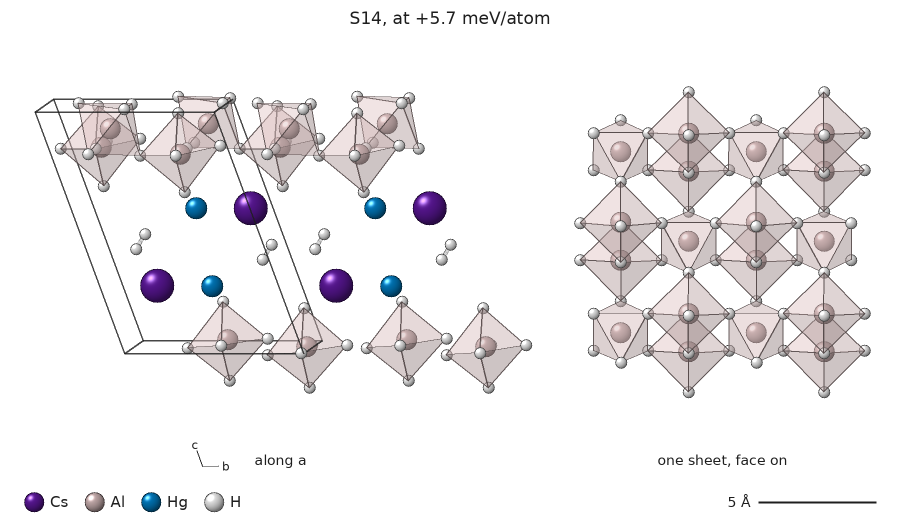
S14, at +5.7 meV/atom, seen along a (left) and as one sheet, face on (right), with its conventional cell outlined. Polyhedra are drawn round Al, and the bonds of Cs are left out.

S15, with 34 atoms in the cell that was calculated:
P1; a 5.771, b 7.692, c 11.020, α 109.9, β 91.1, γ 90.1
Cs 0.769 0.018 0.406
Cs 0.243 0.763 0.755
Al 0.261 0.792 0.182
Al 0.753 0.990 0.979
Al 0.757 0.637 0.077
Al 0.761 0.300 0.183
Al 0.253 0.481 0.978
Al 0.257 0.144 0.084
Hg 0.739 0.393 0.728
Hg 0.272 0.388 0.432
H 0.258 0.556 0.147
H 0.240 0.121 0.647
H 0.266 0.858 0.341
H 0.747 0.924 0.820
H 0.560 0.786 0.172
H 0.961 0.787 0.171
H 0.762 0.525 0.189
H 0.454 0.995 0.989
H 0.248 0.428 0.821
H 0.752 0.761 0.973
H 0.053 0.994 0.990
H 0.249 0.040 0.586
H 0.759 0.060 0.149
H 0.766 0.662 0.515
H 0.766 0.353 0.340
H 0.255 0.722 0.012
H 0.060 0.290 0.174
H 0.461 0.290 0.174
H 0.261 0.020 0.188
H 0.954 0.492 0.986
H 0.552 0.491 0.987
H 0.252 0.256 0.972
H 0.755 0.225 0.014
H 0.759 0.742 0.576
Cs has 9 H at 2.84–3.36 Å; Al has 6 H at 1.64–1.76 Å; H–H contacts of 0.75 Å.
Volume 13.53 Å³/atom. Energy +5.7 meV/atom.

S16, with 34 atoms in the cell that was calculated:
P1; a 5.773, b 7.688, c 11.087, α 69.7, β 88.0, γ 89.8
Cs 0.742 0.632 0.398
Cs 0.288 0.019 0.749
Al 0.258 0.627 0.174
Al 0.772 0.024 0.972
Al 0.765 0.575 0.070
Al 0.759 0.133 0.176
Al 0.272 0.517 0.971
Al 0.265 0.076 0.076
Hg 0.792 0.677 0.722
Hg 0.237 0.974 0.424
H 0.263 0.425 0.139
H 0.283 0.486 0.640
H 0.249 0.536 0.333
H 0.782 0.115 0.813
H 0.558 0.633 0.163
H 0.959 0.631 0.164
H 0.756 0.353 0.181
H 0.473 0.017 0.983
H 0.280 0.619 0.814
H 0.775 0.801 0.966
H 0.071 0.020 0.982
H 0.270 0.466 0.579
H 0.763 0.927 0.141
H 0.748 0.166 0.506
H 0.750 0.031 0.332
H 0.268 0.724 0.005
H 0.058 0.134 0.166
H 0.460 0.131 0.167
H 0.256 0.849 0.180
H 0.972 0.516 0.981
H 0.571 0.520 0.979
H 0.275 0.297 0.965
H 0.768 0.225 0.007
H 0.761 0.186 0.567
Cs has 9 H at 2.84–3.37 Å; Al has 6 H at 1.64–1.76 Å; H–H contacts of 0.75 Å.
Volume 13.57 Å³/atom. Energy +5.7 meV/atom.

S17, with 34 atoms in the cell that was calculated:
P1; a 5.790, b 7.816, c 9.571, α 97.5, β 90.5, γ 90.6
Cs 0.255 0.772 0.739
Cs 0.236 0.338 0.452
Al 0.747 0.176 0.206
Al 0.243 0.427 0.985
Al 0.246 0.054 0.096
Al 0.250 0.680 0.205
Al 0.744 0.932 0.986
Al 0.746 0.554 0.095
Hg 0.726 0.417 0.719
Hg 0.768 0.700 0.471
H 0.744 0.952 0.170
H 0.103 0.146 0.711
H 0.752 0.195 0.379
H 0.740 0.912 0.813
H 0.048 0.169 0.196
H 0.448 0.172 0.197
H 0.249 0.902 0.211
H 0.945 0.438 0.994
H 0.541 0.436 0.995
H 0.243 0.206 0.979
H 0.747 0.156 0.022
H 0.021 0.090 0.664
H 0.244 0.453 0.170
H 0.376 0.961 0.476
H 0.253 0.687 0.379
H 0.239 0.420 0.811
H 0.547 0.670 0.197
H 0.951 0.672 0.195
H 0.751 0.399 0.209
H 0.444 0.939 0.995
H 0.044 0.936 0.994
H 0.741 0.708 0.982
H 0.248 0.654 0.020
H 0.461 0.016 0.521
Cs has 10 H at 2.82–3.25 Å; Al has 6 H at 1.64–1.76 Å; H–H contacts of 0.75 Å.
Volume 12.63 Å³/atom. Energy +5.7 meV/atom.

S18, with 34 atoms in the cell that was calculated:
P1; a 5.789, b 7.835, c 9.527, α 83.5, β 90.0, γ 89.5
Cs 0.735 0.767 0.259
Cs 0.767 0.329 0.545
Al 0.254 0.175 0.793
Al 0.759 0.431 0.011
Al 0.755 0.055 0.903
Al 0.755 0.680 0.790
Al 0.254 0.936 0.013
Al 0.257 0.556 0.901
Hg 0.284 0.370 0.277
Hg 0.237 0.672 0.521
H 0.256 0.952 0.829
H 0.836 0.149 0.271
H 0.251 0.191 0.619
H 0.255 0.921 0.187
H 0.954 0.169 0.802
H 0.554 0.170 0.801
H 0.755 0.901 0.787
H 0.057 0.442 0.002
H 0.461 0.441 0.001
H 0.755 0.211 0.017
H 0.252 0.159 0.977
H 0.934 0.099 0.308
H 0.054 0.672 0.801
H 0.611 0.950 0.530
H 0.755 0.684 0.617
H 0.761 0.427 0.184
H 0.457 0.670 0.799
H 0.755 0.657 0.976
H 0.253 0.399 0.788
H 0.555 0.943 0.004
H 0.954 0.940 0.005
H 0.259 0.713 0.016
H 0.760 0.454 0.825
H 0.521 0.006 0.491
Cs has 10 or 11 H at 2.83–3.39 Å (uncounted ones from 3.44); Al has 6 H at 1.64–1.76 Å; H–H contacts of 0.75 Å.
Volume 12.63 Å³/atom. Energy +5.8 meV/atom.

S19, with 34 atoms in the cell that was calculated:
P1; a 5.792, b 7.808, c 9.909, α 79.7, β 73.6, γ 89.4
Cs 0.298 0.802 0.268
Cs 0.160 0.261 0.518
Al 0.534 0.313 0.776
Al 0.428 0.474 0.998
Al 0.486 0.893 0.879
Al 0.040 0.809 0.771
Al 0.927 0.971 0.996
Al 0.980 0.391 0.890
Hg 0.789 0.487 0.264
Hg 0.666 0.957 0.492
H 0.509 0.522 0.811
H 0.870 0.585 0.528
H 0.610 0.355 0.601
H 0.233 0.970 0.986
H 0.832 0.321 0.781
H 0.229 0.307 0.789
H 0.051 0.588 0.770
H 0.130 0.462 0.995
H 0.731 0.476 0.986
H 0.422 0.696 0.996
H 0.954 0.761 0.957
H 0.950 0.634 0.557
H 0.014 0.023 0.808
H 0.155 0.188 0.212
H 0.122 0.870 0.595
H 0.043 0.131 0.239
H 0.336 0.821 0.775
H 0.737 0.810 0.780
H 0.546 0.092 0.771
H 0.845 0.908 0.171
H 0.631 0.961 0.990
H 0.914 0.191 0.002
H 0.452 0.262 0.964
H 0.349 0.436 0.176
Cs has 11 H at 2.86–3.35 Å; Al has 6 H at 1.64–1.77 Å; H–H contacts of 0.75 Å.
Volume 12.43 Å³/atom. Energy +5.8 meV/atom.

S20, with 34 atoms in the cell that was calculated:
P1; a 5.762, b 7.784, c 10.442, α 95.0, β 106.0, γ 90.0
Cs 0.595 0.024 0.778
Cs 0.935 0.628 0.458
Al 0.809 0.244 0.206
Al 0.211 0.929 0.010
Al 0.258 0.341 0.105
Al 0.317 0.747 0.222
Al 0.706 0.440 0.000
Al 0.764 0.839 0.117
Hg 0.975 0.094 0.537
Hg 0.434 0.240 0.456
H 0.794 0.461 0.176
H 0.546 0.605 0.683
H 0.891 0.286 0.370
H 0.129 0.891 0.846
H 0.507 0.249 0.201
H 0.105 0.249 0.201
H 0.316 0.523 0.221
H 0.516 0.930 0.021
H 0.917 0.930 0.021
H 0.206 0.151 0.999
H 0.723 0.219 0.033
H 0.515 0.653 0.621
H 0.299 0.963 0.187
H 0.146 0.471 0.759
H 0.614 0.750 0.214
H 0.625 0.401 0.837
H 0.400 0.774 0.387
H 0.012 0.750 0.214
H 0.818 0.025 0.224
H 0.010 0.432 0.011
H 0.413 0.432 0.011
H 0.708 0.661 0.003
H 0.230 0.717 0.048
H 0.017 0.469 0.759
Cs has 6 or 8 H at 2.73–3.32 Å (uncounted ones from 3.30); Al has 6 H at 1.63–1.78 Å; Hg has 0 or 1 H at 2.34 Å; H–H contacts of 0.75 Å.
Volume 13.19 Å³/atom. Energy +5.9 meV/atom.
By those neighbours, the Cs polyhedra share corners with one another and form chains; the Al polyhedra share corners and edges with one another and form sheets; no two Hg share an anion. All the bonds between cations and anions together form isolated groups and sheets.

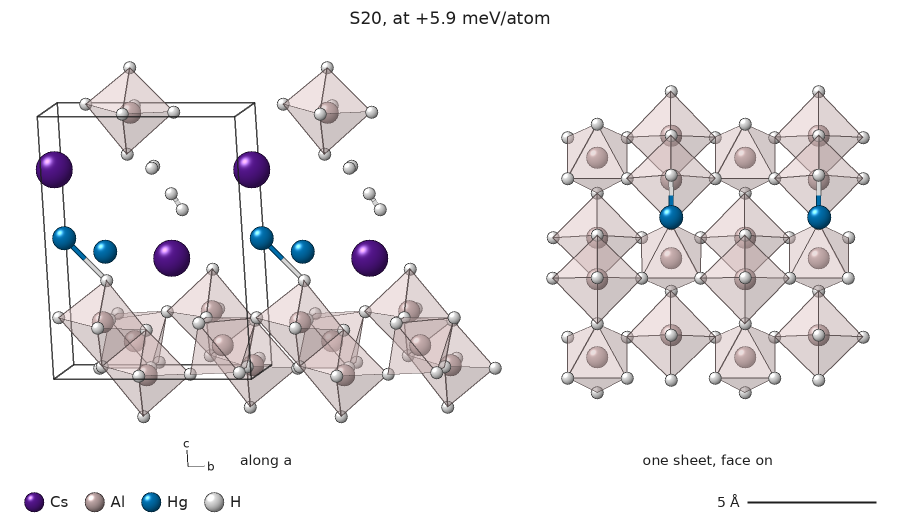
S20, at +5.9 meV/atom, seen along a (left) and as one sheet, face on (right), with its conventional cell outlined. Polyhedra are drawn round Al, and the bonds of Cs are left out.

S21, with 34 atoms in the cell that was calculated:
P1; a 5.759, b 7.775, c 10.502, α 85.7, β 74.2, γ 90.0
Cs 0.188 0.021 0.224
Cs 0.524 0.617 0.549
Al 0.400 0.234 0.799
Al 0.803 0.923 0.994
Al 0.850 0.333 0.900
Al 0.907 0.737 0.784
Al 0.298 0.433 0.004
Al 0.356 0.832 0.888
Hg 0.565 0.081 0.469
Hg 0.025 0.235 0.549
H 0.385 0.452 0.829
H 0.134 0.603 0.324
H 0.481 0.274 0.636
H 0.722 0.888 0.156
H 0.697 0.240 0.804
H 0.098 0.239 0.804
H 0.907 0.513 0.785
H 0.509 0.923 0.983
H 0.108 0.924 0.983
H 0.798 0.145 0.004
H 0.315 0.212 0.970
H 0.103 0.652 0.385
H 0.890 0.954 0.818
H 0.613 0.459 0.246
H 0.602 0.740 0.791
H 0.218 0.398 0.165
H 0.989 0.762 0.619
H 0.205 0.741 0.791
H 0.409 0.016 0.781
H 0.005 0.425 0.993
H 0.603 0.426 0.992
H 0.299 0.655 0.001
H 0.822 0.710 0.956
H 0.741 0.457 0.247
Cs has 6 or 8 H at 2.74–3.32 Å (uncounted ones from 3.32); Al has 6 H at 1.63–1.78 Å; Hg has 0 or 1 H at 2.34 Å; H–H contacts of 0.75 Å.
Volume 13.27 Å³/atom. Energy +5.9 meV/atom.

S22, with 34 atoms in the cell that was calculated:
P1; a 5.774, b 7.808, c 10.204, α 97.9, β 106.4, γ 90.0
Cs 0.569 0.985 0.748
Cs 0.919 0.628 0.448
Al 0.788 0.228 0.188
Al 0.187 0.901 0.986
Al 0.236 0.318 0.083
Al 0.296 0.732 0.204
Al 0.682 0.410 0.975
Al 0.742 0.818 0.096
Hg 0.959 0.100 0.528
Hg 0.413 0.205 0.436
H 0.773 0.443 0.157
H 0.529 0.562 0.662
H 0.873 0.281 0.357
H 0.102 0.850 0.816
H 0.486 0.233 0.181
H 0.084 0.233 0.181
H 0.295 0.509 0.203
H 0.492 0.900 0.997
H 0.894 0.901 0.997
H 0.182 0.120 0.974
H 0.699 0.192 0.010
H 0.497 0.609 0.600
H 0.279 0.945 0.168
H 0.067 0.444 0.725
H 0.593 0.735 0.196
H 0.599 0.361 0.808
H 0.382 0.769 0.375
H 0.992 0.736 0.197
H 0.797 0.011 0.206
H 0.987 0.402 0.987
H 0.390 0.403 0.987
H 0.685 0.631 0.979
H 0.206 0.691 0.024
H 0.078 0.535 0.762
Cs has 8 or 9 H at 2.73–3.28 Å (uncounted ones from 3.28); Al has 6 H at 1.63–1.78 Å; Hg has 0 or 1 H at 2.34 Å; H–H contacts of 0.75 Å.
Volume 12.85 Å³/atom. Energy +5.9 meV/atom.

S23, with 34 atoms in the cell that was calculated:
P1; a 5.763, b 7.793, c 10.376, α 84.2, β 73.9, γ 90.0
Cs 0.843 0.717 0.321
Cs 0.185 0.330 0.636
Al 0.059 0.942 0.890
Al 0.508 0.037 0.992
Al 0.460 0.624 0.088
Al 0.566 0.445 0.875
Al 0.013 0.536 0.980
Al 0.955 0.135 0.098
Hg 0.683 0.935 0.640
Hg 0.224 0.795 0.559
H 0.141 0.987 0.725
H 0.799 0.297 0.414
H 0.765 0.625 0.077
H 0.767 0.345 0.475
H 0.043 0.159 0.920
H 0.972 0.915 0.064
H 0.355 0.947 0.896
H 0.068 0.724 0.873
H 0.757 0.947 0.896
H 0.956 0.355 0.095
H 0.166 0.624 0.077
H 0.873 0.094 0.262
H 0.649 0.475 0.707
H 0.402 0.170 0.338
H 0.259 0.127 0.086
H 0.662 0.126 0.087
H 0.548 0.660 0.909
H 0.479 0.412 0.050
H 0.864 0.449 0.882
H 0.566 0.222 0.875
H 0.261 0.449 0.882
H 0.454 0.846 0.099
H 0.273 0.170 0.337
H 0.377 0.583 0.253
Cs has 6 or 8 H at 2.73–3.31 Å (uncounted ones from 3.29); Al has 6 H at 1.63–1.78 Å; Hg has 0 or 1 H at 2.34 Å; H–H contacts of 0.75 Å.
Volume 13.10 Å³/atom. Energy +5.9 meV/atom.

S24, with 34 atoms in the cell that was calculated:
P1; a 5.788, b 7.841, c 9.745, α 77.2, β 90.0, γ 89.8
Cs 0.967 0.682 0.740
Cs 0.496 0.496 0.450
Al 0.475 0.209 0.193
Al 0.980 0.986 0.984
Al 0.975 0.347 0.091
Al 0.981 0.712 0.206
Al 0.474 0.485 0.978
Al 0.480 0.849 0.091
Hg 0.461 0.926 0.540
Hg 0.963 0.075 0.450
H 0.473 0.439 0.162
H 0.632 0.180 0.725
H 0.472 0.187 0.364
H 0.473 0.524 0.805
H 0.177 0.218 0.188
H 0.773 0.221 0.189
H 0.978 0.488 0.206
H 0.278 0.976 0.996
H 0.682 0.973 0.994
H 0.975 0.208 0.975
H 0.475 0.257 0.011
H 0.555 0.240 0.755
H 0.979 0.940 0.170
H 0.064 0.353 0.633
H 0.281 0.719 0.197
H 0.983 0.009 0.814
H 0.981 0.668 0.381
H 0.681 0.719 0.196
H 0.480 0.987 0.208
H 0.774 0.476 0.989
H 0.174 0.477 0.988
H 0.476 0.706 0.978
H 0.982 0.754 0.022
H 0.076 0.288 0.701
Cs has 8 H at 2.74–3.28 Å (uncounted ones from 3.32); Al has 6 H at 1.63–1.77 Å; Hg has 0 or 1 H at 2.37 Å; H–H contacts of 0.75 Å.
Volume 12.69 Å³/atom. Energy +6.0 meV/atom.

S25, with 34 atoms in the cell that was calculated:
P1; a 5.782, b 7.836, c 9.886, α 103.6, β 90.1, γ 90.1
Cs 0.997 0.692 0.255
Cs 0.483 0.493 0.551
Al 0.493 0.212 0.808
Al 0.991 0.993 0.015
Al 0.993 0.352 0.909
Al 0.990 0.715 0.795
Al 0.494 0.491 0.020
Al 0.491 0.854 0.909
Hg 0.500 0.922 0.467
Hg 0.999 0.072 0.556
H 0.494 0.443 0.838
H 0.408 0.167 0.272
H 0.494 0.187 0.638
H 0.495 0.532 0.192
H 0.792 0.222 0.812
H 0.195 0.223 0.812
H 0.992 0.490 0.795
H 0.693 0.982 0.004
H 0.289 0.981 0.004
H 0.993 0.216 0.023
H 0.494 0.262 0.988
H 0.469 0.231 0.239
H 0.991 0.943 0.831
H 0.963 0.373 0.381
H 0.690 0.722 0.804
H 0.991 0.021 0.183
H 0.990 0.668 0.622
H 0.291 0.722 0.805
H 0.491 0.989 0.792
H 0.194 0.483 0.010
H 0.794 0.484 0.010
H 0.493 0.713 0.021
H 0.990 0.761 0.977
H 0.961 0.301 0.317
Cs has 8 H at 2.73–3.28 Å (uncounted ones from 3.31); Al has 6 H at 1.63–1.77 Å; Hg has 0 or 1 H at 2.35 Å; H–H contacts of 0.75 Å.
Volume 12.80 Å³/atom. Energy +6.0 meV/atom.

S26, with 34 atoms in the cell that was calculated:
P1; a 5.779, b 7.824, c 9.988, α 76.0, β 89.9, γ 89.9
Cs 0.013 0.698 0.741
Cs 0.515 0.495 0.439
Al 0.513 0.215 0.185
Al 0.014 0.999 0.978
Al 0.013 0.355 0.085
Al 0.014 0.718 0.197
Al 0.513 0.496 0.974
Al 0.514 0.858 0.084
Hg 0.512 0.923 0.524
Hg 0.012 0.075 0.436
H 0.513 0.446 0.155
H 0.519 0.168 0.720
H 0.512 0.188 0.353
H 0.514 0.537 0.804
H 0.215 0.224 0.180
H 0.812 0.225 0.181
H 0.014 0.493 0.198
H 0.312 0.987 0.990
H 0.716 0.986 0.989
H 0.013 0.221 0.971
H 0.514 0.267 0.007
H 0.515 0.241 0.756
H 0.013 0.947 0.161
H 0.016 0.383 0.607
H 0.314 0.725 0.188
H 0.014 0.027 0.811
H 0.013 0.670 0.368
H 0.713 0.724 0.187
H 0.514 0.992 0.200
H 0.813 0.488 0.985
H 0.214 0.488 0.985
H 0.513 0.718 0.973
H 0.014 0.765 0.016
H 0.016 0.309 0.671
Cs has 6 or 8 H at 2.74–3.28 Å (uncounted ones from 3.30); Al has 6 H at 1.63–1.77 Å; Hg has 0 or 1 H at 2.35 Å; H–H contacts of 0.75 Å.
Volume 12.89 Å³/atom. Energy +6.0 meV/atom.

S35, with 34 atoms in the cell that was calculated:
P1; a 5.805, b 7.891, c 9.391, α 100.1, β 91.6, γ 91.3
Cs 0.020 0.788 0.090
Cs 0.480 0.286 0.084
Al 0.523 0.961 0.348
Al 0.522 0.593 0.463
Al 0.538 0.221 0.572
Al 0.013 0.461 0.347
Al 0.029 0.093 0.458
Al 0.029 0.724 0.571
Hg 0.129 0.437 0.801
Hg 0.925 0.092 0.854
H 0.519 0.937 0.168
H 0.472 0.902 0.877
H 0.837 0.209 0.564
H 0.366 0.878 0.831
H 0.536 0.187 0.380
H 0.015 0.497 0.534
H 0.823 0.966 0.355
H 0.507 0.739 0.341
H 0.224 0.978 0.349
H 0.045 0.943 0.570
H 0.240 0.217 0.555
H 0.028 0.751 0.747
H 0.008 0.440 0.169
H 0.676 0.559 0.872
H 0.326 0.707 0.566
H 0.731 0.720 0.557
H 0.027 0.687 0.380
H 0.526 0.995 0.534
H 0.314 0.468 0.358
H 0.011 0.240 0.339
H 0.714 0.476 0.350
H 0.542 0.441 0.574
H 0.588 0.620 0.905
H 0.544 0.241 0.749
Cs has 10 H at 2.84–3.42 Å; Al has 6 H at 1.63–1.78 Å; H–H contacts of 0.75 Å.
Volume 12.45 Å³/atom. Energy +6.6 meV/atom.
By those neighbours, the Cs polyhedra share corners and faces with one another and form sheets; the Al polyhedra share corners and edges with one another and form sheets; no two Hg share an anion. All the bonds between cations and anions together form isolated groups and a three-dimensional network.

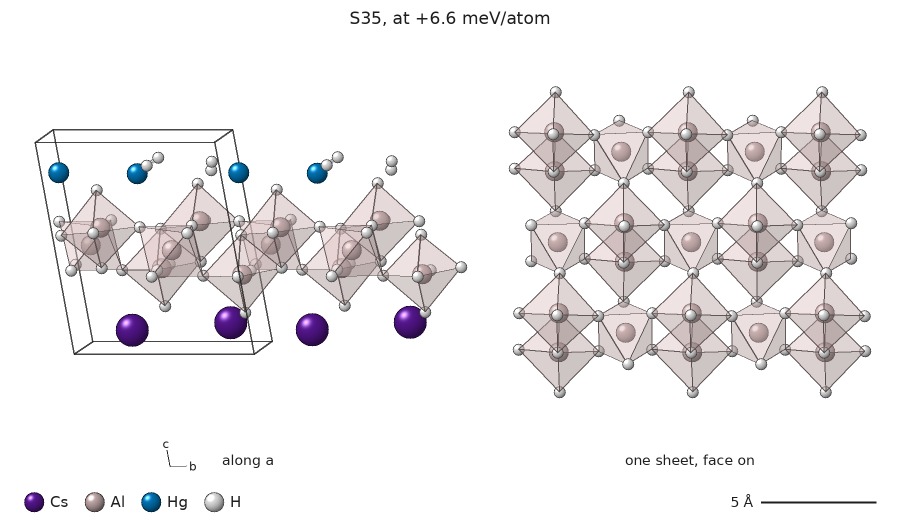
S35, at +6.6 meV/atom, seen along a (left) and as one sheet, face on (right), with its conventional cell outlined. Polyhedra are drawn round Al, and the bonds of Cs are left out.

S109, with 34 atoms in the cell that was calculated:
P1; a 7.514, b 7.940, c 8.088, α 102.1, β 103.3, γ 93.5
Cs 0.701 0.233 0.117
Cs 0.286 0.690 0.099
Al 0.561 0.028 0.495
Al 0.424 0.889 0.719
Al 0.304 0.268 0.691
Al 0.098 0.564 0.544
Al 0.892 0.351 0.665
Al 0.682 0.649 0.523
Hg 0.964 0.948 0.860
Hg 0.221 0.242 0.184
H 0.372 0.889 0.496
H 0.873 0.322 0.853
H 0.569 0.534 0.336
H 0.413 0.384 0.879
H 0.120 0.590 0.357
H 0.430 0.202 0.551
H 0.270 0.435 0.582
H 0.493 0.890 0.924
H 0.079 0.223 0.658
H 0.755 0.169 0.534
H 0.611 0.031 0.717
H 0.773 0.655 0.116
H 0.935 0.382 0.467
H 0.740 0.627 0.019
H 0.307 0.068 0.749
H 0.943 0.934 0.356
H 0.496 0.029 0.289
H 0.906 0.686 0.540
H 0.680 0.850 0.467
H 0.721 0.484 0.633
H 0.555 0.716 0.662
H 0.230 0.748 0.678
H 0.054 0.533 0.742
H 0.002 0.974 0.309
Cs has 7 or 11 H at 2.88–3.47 Å (uncounted ones from 3.46); Al has 5 or 6 H at 1.60–1.79 Å; H–H contacts of 0.75 Å.
Volume 13.41 Å³/atom. Energy +12.6 meV/atom.
By those neighbours, the Cs polyhedra share edges with one another and form chains; the Al polyhedra share corners and edges with one another and form sheets; no two Hg share an anion. All the bonds between cations and anions together form isolated groups and a three-dimensional network.

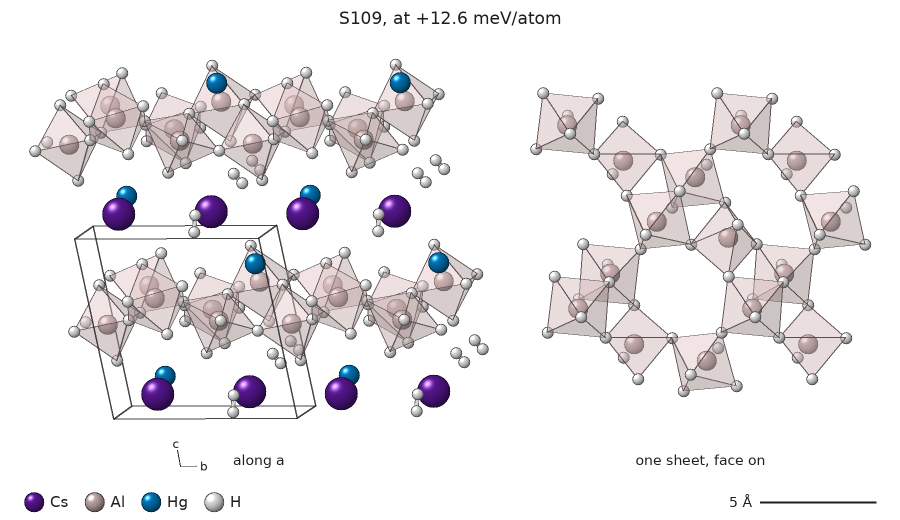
S109, at +12.6 meV/atom, seen along a (left) and as one sheet, face on (right), with its conventional cell outlined. Polyhedra are drawn round Al, and the bonds of Cs are left out.

S1182, with 17 atoms in the cell that was calculated:
P1; a 5.639, b 7.059, c 8.163, α 65.7, β 79.0, γ 71.9
Cs 0.896 0.606 0.790
Al 0.536 0.135 0.884
Al 0.299 0.104 0.635
Al 0.392 0.291 0.193
Hg 0.018 0.901 0.277
H 0.495 0.389 0.820
H 0.653 0.550 0.432
H 0.309 0.856 0.698
H 0.609 0.409 0.146
H 0.567 0.148 0.644
H 0.796 0.959 0.920
H 0.559 0.652 0.430
H 0.058 0.300 0.602
H 0.475 0.093 0.119
H 0.387 0.134 0.407
H 0.118 0.430 0.138
H 0.276 0.071 0.888
Cs has 9 H at 2.95–3.49 Å (uncounted ones from 3.56); Al has 4 or 5 H at 1.59–1.90 Å (uncounted ones from 1.96); H–H contacts of 0.75 Å.
Volume 16.52 Å³/atom. Energy +39.1 meV/atom.
By those neighbours, the Cs polyhedra share edges with one another and form chains; the Al polyhedra share corners with one another and form chains; no two Hg share an anion. All the bonds between cations and anions together form isolated groups and a three-dimensional network.

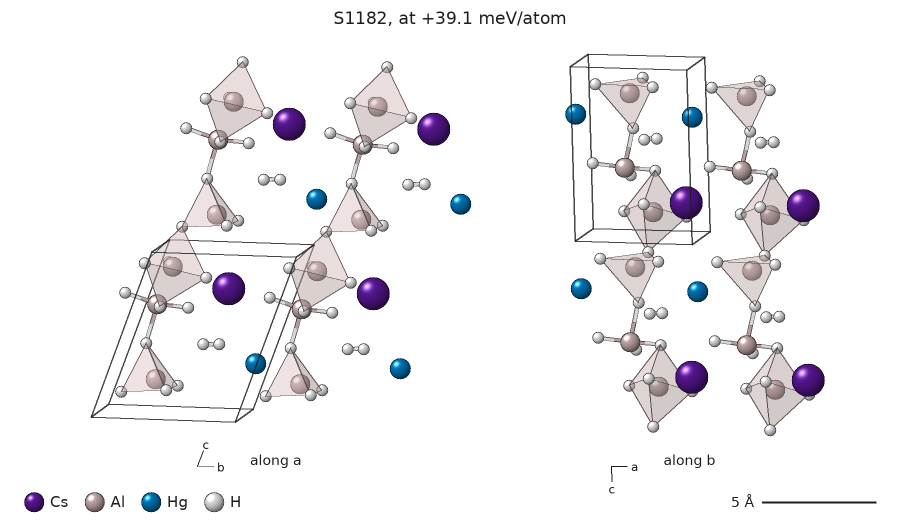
S1182, at +39.1 meV/atom, seen along a (left) and along b (right), with its conventional cell outlined. Polyhedra are drawn round Al where four to nine neighbours enclose it, and the bonds of Cs are left out.

S1192, with 17 atoms in the cell that was calculated:
P1; a 5.064, b 6.457, c 8.211, α 81.9, β 84.7, γ 89.6
Cs 0.672 0.416 0.689
Al 0.245 0.900 0.712
Al 0.101 0.075 0.999
Al 0.944 0.976 0.373
Hg 0.291 0.483 0.312
H 0.729 0.610 0.042
H 0.864 0.570 0.019
H 0.559 0.930 0.675
H 0.180 0.956 0.499
H 0.790 0.190 0.383
H 0.263 0.871 0.944
H 0.127 0.668 0.733
H 0.256 0.293 0.967
H 0.085 0.111 0.748
H 0.785 0.070 0.015
H 0.787 0.761 0.387
H 0.158 0.001 0.206
Cs has 11 H at 2.89–3.36 Å; Al has 4 or 5 H at 1.59–1.90 Å; H–H contacts of 0.75 Å.
Volume 15.57 Å³/atom. Energy +39.2 meV/atom.
By those neighbours, the Cs polyhedra share corners with one another and form sheets; the Al polyhedra share corners with one another and form chains; no two Hg share an anion. All the bonds between cations and anions together form isolated groups and a three-dimensional network.

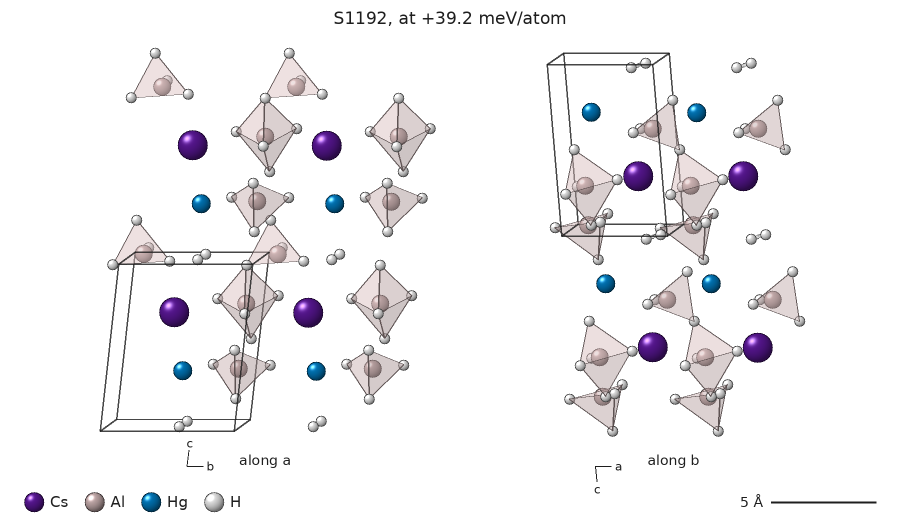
S1192, at +39.2 meV/atom, seen along a (left) and along b (right), with its conventional cell outlined. Polyhedra are drawn round Al, and the bonds of Cs are left out.

S1352, with 17 atoms in the cell that was calculated:
P1; a 5.906, b 7.203, c 7.619, α 113.8, β 93.9, γ 109.2
Cs 0.422 0.795 0.914
Al 0.783 0.631 0.483
Al 0.027 0.164 0.827
Al 0.845 0.488 0.112
Hg 0.463 0.068 0.508
H 0.944 0.056 0.285
H 0.859 0.738 0.329
H 0.138 0.577 0.137
H 0.726 0.370 0.249
H 0.677 0.519 0.963
H 0.107 0.313 0.719
H 0.805 0.210 0.938
H 0.227 0.150 0.967
H 0.998 0.605 0.594
H 0.004 0.125 0.236
H 0.505 0.549 0.500
H 0.845 0.909 0.669
Cs has 9 H at 2.88–3.42 Å (uncounted ones from 3.50); Al has 4 or 5 H at 1.58–1.90 Å; H–H contacts of 0.75 Å.
Volume 16.01 Å³/atom. Energy +40.5 meV/atom.
By those neighbours, no two Cs share an anion; the Al polyhedra share corners and edges with one another and form chains; no two Hg share an anion. All the bonds between cations and anions together form isolated groups and a three-dimensional network.

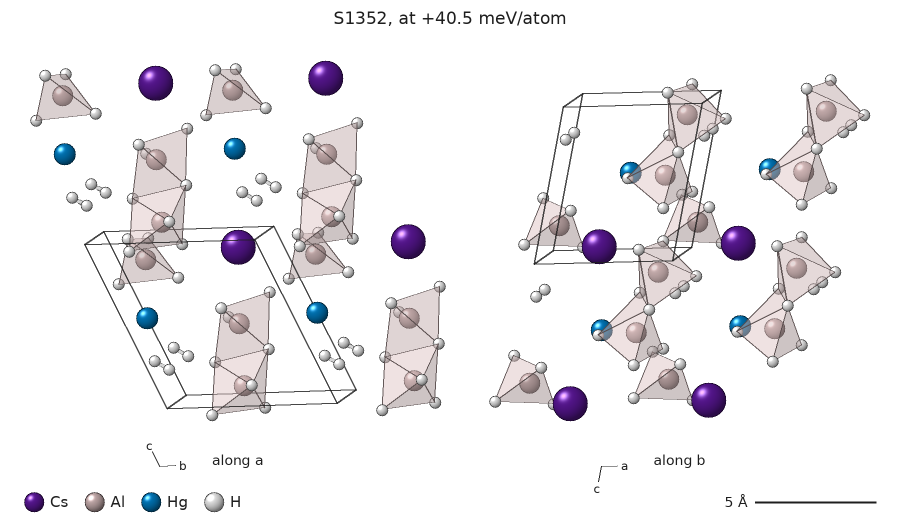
S1352, at +40.5 meV/atom, seen along a (left) and along b (right), with its conventional cell outlined. Polyhedra are drawn round Al, and the bonds of Cs are left out.

The lowest state's formation energy from the elements is -0.090 eV per atom. It lies at +36.5 meV/atom against the lowest mixture of the competing phases that were tried. At 0 K in this potential, CsAl3HgH12 is unstable against decomposition into Hg, AlH3, CsAlH4 and H2. In this potential, at 100 K CsAl3HgH12 is unstable, and would split into Al, CsAlH4, Hg and H2 gas; at 200 K it is unstable, and would split into Al, CsAlH4, CsHg11 and H2 gas; at 300 K it is unstable, and would split into Al, Cs3Hg20, CsAlH4 and H2 gas; at 450 K it is unstable, and would split into Al, Cs2Hg7, CsAlH4 and H2 gas; at 600 K it is unstable, and would split into Al, CsAlH4, CsHg2 and H2 gas; at 750 K it is unstable, and would split into Al, CsHg and H2 gas; at 900 K it is unstable, and would split into Al, Cs, H2 gas and Hg gas. The gases considered don't include Cs vapour.
